# Phonon polaritons: Pd2SCl6, polymorph S2

The nominal charges in Pd2SCl6 are Pd +4, S -2 and Cl -1.

The modes are from r²SCAN+rVV10, and the response to a field from r²SCAN, in our DFT code.

Light and a polar vibration of the same frequency mix into a phonon polariton. Its wave vector is k = 2πν√ε(ν), where ε(ν) is ε∞ plus each mode's S/(ν₀² − ν²). The strengths S follow from the Born charges and the modes, and are printed in the log of the infrared spectrum.

With ε∞ of 5.131, 4.315 and 4.362 along x, y and z, and without damping, these give the following. A dash marks a negative permittivity, at which no wave travels. Only the diagonal is used, which is approximate in a crystal of this low symmetry.

| cm⁻¹ | ε xx | ε yy | ε zz | k/2π along x, y, z's fields (cm⁻¹) |
| --- | --- | --- | --- | --- |
| 10.4 | 6.24 | 4.88 | 6.53 | 26 23 27 |
| 20.4 | 6.37 | 4.90 | 6.88 | 51 45 54 |
| 30.4 | 6.97 | 4.97 | 8.55 | 80 68 89 |
| 40.4 | 4.66 | 4.84 | 2.23 | 87 89 60 |
| 50.4 | 5.95 | 8.72 | 12.38 | 123 149 177 |
| 60.4 | 5.92 | 4.84 | 5.21 | 147 133 138 |
| 70.4 | 6.02 | 4.89 | 5.66 | 173 156 167 |
| 80.4 | 6.35 | 5.06 | 6.22 | 203 181 201 |
| 90.4 | -2.51 | 4.66 | 4.67 | – 195 195 |
| 100.4 | 6.15 | 4.90 | 6.69 | 249 222 260 |
| 110.4 | 21.77 | 5.28 | 9.17 | 515 254 334 |
| 120.4 | 4.86 | 3.56 | 0.58 | 265 227 92 |
| 130.4 | 6.04 | 4.86 | 17.33 | 320 287 543 |
| 140.4 | 4.24 | 4.33 | -0.53 | 289 292 – |
| 150.4 | 5.35 | 4.77 | 1.94 | 348 328 210 |
| 160.4 | 5.87 | 5.90 | 3.88 | 389 390 316 |
| 170.4 | 5.14 | 4.11 | 3.12 | 386 345 301 |
| 180.4 | 5.35 | 4.48 | 3.59 | 417 382 342 |
| 190.4 | 5.49 | 4.59 | 3.81 | 446 408 372 |
| 200.4 | 5.59 | 4.69 | 4.09 | 474 434 405 |
| 210.4 | 5.67 | 4.77 | 4.33 | 501 459 438 |
| 220.4 | 5.77 | 4.85 | 4.75 | 529 485 480 |
| 230.4 | 5.03 | 4.92 | -3.33 | 516 511 – |
| 240.4 | 5.80 | 5.05 | 3.81 | 579 540 469 |
| 250.4 | 5.92 | 5.21 | 4.15 | 609 571 510 |
| 260.4 | 6.05 | 5.47 | 4.34 | 641 609 543 |
| 270.4 | 6.24 | 6.08 | 4.54 | 676 667 576 |
| 280.4 | 4.45 | -154.60 | -16.86 | 591 – – |
| 290.4 | 5.90 | 0.87 | 4.26 | 705 270 599 |
| 300.4 | 8.35 | 4.74 | 4.85 | 868 654 662 |
| 310.4 | 4.92 | 4.29 | 5.56 | 689 643 732 |
| 320.4 | 6.48 | 6.55 | 12.67 | 816 820 1141 |
| 330.4 | 5.57 | -6.39 | 0.69 | 780 – 274 |
| 340.4 | 0.97 | 2.76 | 3.23 | 336 566 612 |
| 350.4 | 4.29 | 3.56 | 3.70 | 726 661 674 |
| 360.4 | 5.83 | 4.04 | 4.03 | 871 725 724 |
| 370.4 | 4.28 | 3.83 | 3.91 | 766 725 733 |
| 380.4 | 4.90 | 4.05 | 4.07 | 842 766 767 |
| 390.4 | 5.18 | 4.19 | 4.17 | 889 799 797 |
| 400.4 | 5.39 | 4.31 | 4.26 | 930 831 827 |
| 410.4 | 5.60 | 4.45 | 4.37 | 971 866 858 |
| 420.4 | 5.83 | 4.66 | 4.53 | 1015 907 895 |
| 430.4 | 6.14 | 5.11 | 4.91 | 1067 973 954 |
| 440.4 | 6.80 | 12.05 | 10.95 | 1148 1529 1458 |
| 450.4 | 7.36 | 3.63 | 3.49 | 1222 858 842 |
| 460.4 | 9.61 | 4.64 | 4.17 | 1428 992 940 |
| 470.4 | 45.73 | 12.38 | 7.57 | 3181 1655 1294 |
| 480.4 | -1.17 | 2.64 | 3.43 | – 780 890 |
| 490.4 | 2.12 | 3.38 | 3.78 | 714 902 953 |
| 500.4 | 3.13 | 3.63 | 3.91 | 885 954 989 |
| 510.4 | 3.62 | 3.77 | 3.98 | 971 991 1018 |
| 520.4 | 3.91 | 3.85 | 4.03 | 1030 1021 1044 |
| 530.4 | 4.11 | 3.91 | 4.06 | 1075 1049 1069 |
| 540.4 | 4.25 | 3.95 | 4.09 | 1114 1075 1093 |
| 550.4 | 4.36 | 3.99 | 4.11 | 1149 1099 1116 |
| 560.4 | 4.44 | 4.02 | 4.13 | 1181 1123 1139 |
| 570.4 | 4.51 | 4.04 | 4.14 | 1211 1147 1161 |
| 580.4 | 4.57 | 4.06 | 4.16 | 1240 1170 1184 |
| 590.4 | 4.61 | 4.08 | 4.17 | 1268 1193 1206 |
| 600.4 | 4.65 | 4.10 | 4.18 | 1295 1215 1228 |

Where some of the whole tensor's principal values are negative and others positive the crystal is hyperbolic, and guides light on cones. These are the ranges over which the number of negative values stays the same, leaving out those narrower than 3 cm⁻¹:

| From (cm⁻¹) | To (cm⁻¹) | Signs |
| --- | --- | --- |
| 36 | 40 | one principal value negative |
| 118 | 121 | one principal value negative |
| 132 | 136 | one principal value negative |
| 138 | 142 | one principal value negative |
| 322 | 325 | one principal value negative |
| 329 | 334 | one principal value negative |
| 336 | 340 | one principal value negative |
| 442 | 446 | one principal value negative |
| 472 | 485 | one principal value negative |

A flat face binds a surface polariton near where ε rises through −1, and a small sphere resonates where it rises through −2. Taking each axis as if it were isotropic, and leaving out crossings that lie within 1 cm⁻¹ of a mode with strength along that axis:

| Axis | ε = −1 (cm⁻¹) | ε = −2 (cm⁻¹) |
| --- | --- | --- |
| x | 306, 339, 481 | 305, 339, 479 |
| y | 289, 332, 443, 474 | 289, 331, 443, 474 |
| z | 39, 120, 136, 140, 147, 231, 325, 443 | 38, 120, 135, 140, 324, 443 |

With a break of under 0.5 cm⁻¹ taken as none, the widest band in which ε is under −1 is 471.7–480.7 cm⁻¹ along x, 329.2–331.7 cm⁻¹ along y and 132.4–135.8 cm⁻¹ along z. Such a band can end within 1 cm⁻¹ of a mode, and so at a crossing that the table leaves out.

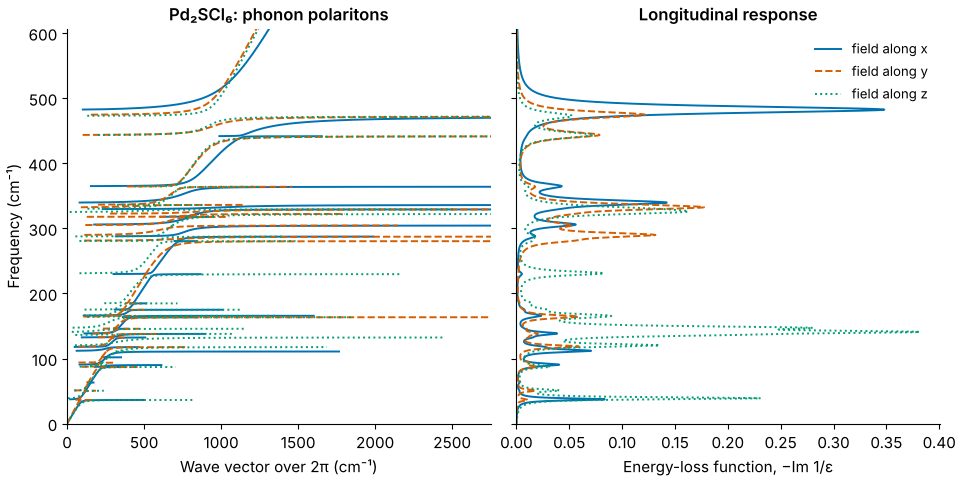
Left: the dispersion of light in polymorph S2 of Pd2SCl6, without damping, for a field along each Cartesian axis. No wave travels where a curve is missing. Right: the energy-loss function with the assumed widths, which peaks at the longitudinal frequencies.

The widest ranges over which it is hyperbolic without a break, on a grid with steps of 0.10 cm⁻¹, are 472–485, 329–334 and 336–340 cm⁻¹.
